# Thermoelectric transport: Na2Li2TiSiF12, polymorph S40

The bands are VASP's, in r²SCAN, with a Hubbard U where the polymorph has one.

The nominal charges in Na2Li2TiSiF12 are Na +1, Li +1, Ti +4, Si +4 and F -1.

## Thermoelectric transport in Na2Li2TiSiF12 (S40)

The values are those of state S40, which stands for the polymorph. The bands, and any rates of scattering, are those of the calculation of the carriers.

### From the bands alone

The Seebeck coefficient S is the mean entropy that a carrier takes with it, over its charge. It depends on how the time between collisions changes with energy, and not on its size, so with few carriers, all of one kind, the bands nearly settle it. Rigid bands are filled to each doping. Two simple models show how much it hangs on the scattering: one time for all carriers, and a rate in proportion to the density of states, as sound waves give. σ/τ is the conductivity for each second of that one time. A mean S is tr(σS)/tr σ, in which each direction counts by its conductivity, so off-diagonal terms can put it outside the three entries shown. The second model's rate can turn the sign of S, which is that model's doing and no prediction. Where heat excites about as many carriers as the doping gives, electrons and holes cancel in S, which then hangs on the gap and on the ratio of their times.

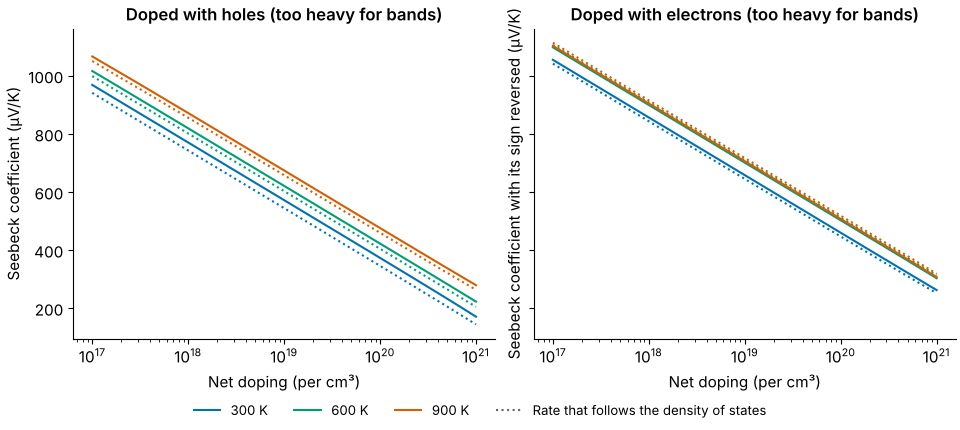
The Seebeck coefficient of Na2Li2TiSiF12 (S40) from its bands alone, for grains side by side. Solid lines give every carrier the same time between collisions, and dotted ones a rate of scattering in proportion to the density of states. Where the carriers are too heavy for bands, the values are only formal.

With holes, which are too heavy for band transport, so that these are formal values, BoltzTraP2's sums give the following, with S in μV/K:

| T (K) | Net doping per cm³ | Fermi level into the band (eV) | S xx | S yy | S zz | Mean S | Mean S in the second model | σ/τ (S/(m s)) |
| --- | --- | --- | --- | --- | --- | --- | --- | --- |
| 300 | 10¹⁷ | −0.257 | +976 | +987 | +966 | +968 | +941 | 5.76×10¹³ |
| 300 | 3×10¹⁷ | −0.229 | +881 | +895 | +872 | +874 | +846 | 1.73×10¹⁴ |
| 300 | 10¹⁸ | −0.197 | +778 | +798 | +768 | +770 | +743 | 5.76×10¹⁴ |
| 300 | 3×10¹⁸ | −0.169 | +683 | +704 | +673 | +676 | +648 | 1.73×10¹⁵ |
| 300 | 10¹⁹ | −0.138 | +579 | +601 | +569 | +572 | +544 | 5.75×10¹⁵ |
| 300 | 3×10¹⁹ | −0.109 | +484 | +507 | +475 | +477 | +450 | 1.72×10¹⁶ |
| 300 | 10²⁰ | −0.078 | +381 | +404 | +371 | +373 | +346 | 5.67×10¹⁶ |
| 300 | 3×10²⁰ | −0.049 | +286 | +313 | +275 | +278 | +250 | 1.65×10¹⁷ |
| 300 | 10²¹ | −0.014 | +182 | +219 | +167 | +171 | +144 | 4.91×10¹⁷ |
| 600 | 10¹⁷ | −0.560 | +1035 | +1205 | +1006 | +1016 | +999 | 2.54×10¹³ |
| 600 | 3×10¹⁷ | −0.503 | +941 | +1118 | +912 | +922 | +905 | 7.62×10¹³ |
| 600 | 10¹⁸ | −0.441 | +838 | +1019 | +808 | +819 | +801 | 2.54×10¹⁴ |
| 600 | 3×10¹⁸ | −0.384 | +743 | +925 | +714 | +725 | +707 | 7.62×10¹⁴ |
| 600 | 10¹⁹ | −0.322 | +640 | +822 | +610 | +621 | +603 | 2.54×10¹⁵ |
| 600 | 3×10¹⁹ | −0.265 | +545 | +728 | +515 | +526 | +508 | 7.60×10¹⁵ |
| 600 | 10²⁰ | −0.202 | +441 | +625 | +411 | +422 | +404 | 2.51×10¹⁶ |
| 600 | 3×10²⁰ | −0.145 | +347 | +532 | +316 | +327 | +309 | 7.39×10¹⁶ |
| 600 | 10²¹ | −0.079 | +243 | +434 | +210 | +223 | +205 | 2.29×10¹⁷ |
| 900 | 10¹⁷ | −0.875 | +1077 | +1256 | +1050 | +1066 | +1050 | 1.62×10¹³ |
| 900 | 3×10¹⁷ | −0.790 | +987 | +1168 | +957 | +974 | +958 | 4.88×10¹³ |
| 900 | 10¹⁸ | −0.697 | +885 | +1066 | +853 | +872 | +855 | 1.63×10¹⁴ |
| 900 | 3×10¹⁸ | −0.611 | +791 | +973 | +759 | +777 | +761 | 4.89×10¹⁴ |
| 900 | 10¹⁹ | −0.518 | +688 | +871 | +655 | +674 | +658 | 1.63×10¹⁵ |
| 900 | 3×10¹⁹ | −0.433 | +594 | +776 | +561 | +579 | +563 | 4.88×10¹⁵ |
| 900 | 10²⁰ | −0.339 | +490 | +672 | +457 | +476 | +460 | 1.62×10¹⁶ |
| 900 | 3×10²⁰ | −0.253 | +396 | +578 | +363 | +381 | +365 | 4.80×10¹⁶ |
| 900 | 10²¹ | −0.156 | +293 | +474 | +259 | +279 | +263 | 1.53×10¹⁷ |

With four different tenths of the k-points left out of the fit, the mean S at 300 K and 10¹⁹ holes per cm³ is +571.5, +571.7, +571.8 and +571.7.

With electrons, which are too heavy for band transport, so that these are formal values, BoltzTraP2's sums give the following, with S in μV/K:

| T (K) | Net doping per cm³ | Fermi level into the band (eV) | S xx | S yy | S zz | Mean S | Mean S in the second model | σ/τ (S/(m s)) |
| --- | --- | --- | --- | --- | --- | --- | --- | --- |
| 300 | 10¹⁷ | −0.287 | −1035 | −1055 | −1082 | −1055 | −1042 | 8.50×10¹² |
| 300 | 3×10¹⁷ | −0.259 | −941 | −961 | −987 | −960 | −947 | 2.55×10¹³ |
| 300 | 10¹⁸ | −0.228 | −837 | −857 | −884 | −856 | −843 | 8.50×10¹³ |
| 300 | 3×10¹⁸ | −0.199 | −742 | −762 | −789 | −762 | −749 | 2.55×10¹⁴ |
| 300 | 10¹⁹ | −0.168 | −639 | −659 | −685 | −658 | −645 | 8.50×10¹⁴ |
| 300 | 3×10¹⁹ | −0.140 | −544 | −564 | −591 | −563 | −550 | 2.55×10¹⁵ |
| 300 | 10²⁰ | −0.109 | −440 | −460 | −487 | −460 | −447 | 8.44×10¹⁵ |
| 300 | 3×10²⁰ | −0.080 | −345 | −364 | −393 | −365 | −353 | 2.49×10¹⁶ |
| 300 | 10²¹ | −0.048 | −241 | −258 | −291 | −262 | −252 | 7.88×10¹⁶ |
| 600 | 10¹⁷ | −0.608 | −1076 | −1067 | −1117 | −1098 | −1106 | 4.67×10¹² |
| 600 | 3×10¹⁷ | −0.552 | −982 | −973 | −1023 | −1003 | −1011 | 1.40×10¹³ |
| 600 | 10¹⁸ | −0.489 | −878 | −869 | −919 | −899 | −908 | 4.67×10¹³ |
| 600 | 3×10¹⁸ | −0.432 | −783 | −774 | −824 | −805 | −813 | 1.40×10¹⁴ |
| 600 | 10¹⁹ | −0.370 | −679 | −670 | −720 | −701 | −709 | 4.67×10¹⁴ |
| 600 | 3×10¹⁹ | −0.313 | −585 | −576 | −626 | −606 | −615 | 1.40×10¹⁵ |
| 600 | 10²⁰ | −0.251 | −481 | −472 | −522 | −502 | −511 | 4.65×10¹⁵ |
| 600 | 3×10²⁰ | −0.194 | −386 | −376 | −427 | −408 | −416 | 1.39×10¹⁶ |
| 600 | 10²¹ | −0.130 | −281 | −271 | −322 | −303 | −313 | 4.52×10¹⁶ |
| 900 | 10¹⁷ | −0.933 | −1086 | −1074 | −1115 | −1103 | −1114 | 3.42×10¹² |
| 900 | 3×10¹⁷ | −0.847 | −991 | −979 | −1021 | −1008 | −1019 | 1.03×10¹³ |
| 900 | 10¹⁸ | −0.754 | −888 | −875 | −917 | −904 | −915 | 3.42×10¹³ |
| 900 | 3×10¹⁸ | −0.669 | −793 | −780 | −822 | −810 | −821 | 1.03×10¹⁴ |
| 900 | 10¹⁹ | −0.576 | −689 | −677 | −718 | −706 | −717 | 3.42×10¹⁴ |
| 900 | 3×10¹⁹ | −0.490 | −595 | −582 | −624 | −611 | −622 | 1.03×10¹⁵ |
| 900 | 10²⁰ | −0.397 | −491 | −478 | −520 | −507 | −518 | 3.41×10¹⁵ |
| 900 | 3×10²⁰ | −0.311 | −396 | −383 | −425 | −412 | −423 | 1.02×10¹⁶ |
| 900 | 10²¹ | −0.216 | −290 | −277 | −320 | −307 | −319 | 3.33×10¹⁶ |

With four different tenths of the k-points left out of the fit, the mean S at 300 K and 10¹⁹ electrons per cm³ is −658.2, −657.7, −657.9 and −657.5.

### Limits

The error bar on a Seebeck coefficient from the bands alone is its largest change when a tenth of the k-points is left out of the fit. That covers the sampling alone, and not the functional or the model. No power factor is given for holes. The holes' conductivity mass is over 3 electron masses, so they would go only about an atomic spacing between collisions, and band transport doesn't describe them. No power factor is given for electrons. The electrons' conductivity mass is over 3 electron masses, so they would go only about an atomic spacing between collisions, and band transport doesn't describe them. The holes are so heavy that they may hop, and the Seebeck coefficient of a band then doesn't apply. The electrons are so heavy that they may hop, and the Seebeck coefficient of a band then doesn't apply. The bands are taken as rigid, and as they are at 0 K. Whether the crystal can be doped so far, or survives these temperatures, isn't decided here.
